# Thermoelectric transport: Cd5Bi6PbO18F6, polymorph F1

The bands are VASP's, in r²SCAN, with a Hubbard U where the polymorph has one.

The nominal charges in Cd5Bi6PbO18F6 are Cd +2, Bi +5, Pb +2, O -2 and F -1.

## Thermoelectric transport in Cd5Bi6PbO18F6 (F1)

The values are those of one ordering, F1-1, which stands for 60% of the polymorph at 300 K. The other orderings are left out, and so is the scattering by disorder. The bands, and any rates of scattering, are those of the calculation of the carriers.

### From the bands alone

The Seebeck coefficient S is the mean entropy that a carrier takes with it, over its charge. It depends on how the time between collisions changes with energy, and not on its size, so with few carriers, all of one kind, the bands nearly settle it. Rigid bands are filled to each doping. Two simple models show how much it hangs on the scattering: one time for all carriers, and a rate in proportion to the density of states, as sound waves give. σ/τ is the conductivity for each second of that one time. A mean S is tr(σS)/tr σ, in which each direction counts by its conductivity, so off-diagonal terms can put it outside the three entries shown. The second model's rate can turn the sign of S, which is that model's doing and no prediction. Where heat excites about as many carriers as the doping gives, electrons and holes cancel in S, which then hangs on the gap and on the ratio of their times.

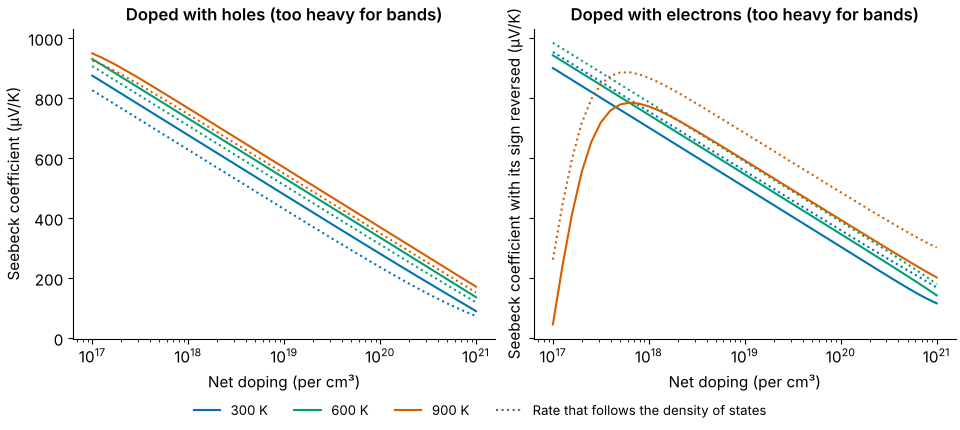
The Seebeck coefficient of Cd5Bi6PbO18F6 (F1) from its bands alone, for grains side by side. Solid lines give every carrier the same time between collisions, and dotted ones a rate of scattering in proportion to the density of states. Where the carriers are too heavy for bands, the values are only formal.

With holes, which are too heavy for band transport, so that these are formal values, BoltzTraP2's sums give the following, with S in μV/K:

| T (K) | Net doping per cm³ | Fermi level into the band (eV) | S xx | S yy | S zz | Mean S | Mean S in the second model | σ/τ (S/(m s)) |
| --- | --- | --- | --- | --- | --- | --- | --- | --- |
| 300 | 10¹⁷ | −0.209 | +884 | +895 | +862 | +875 | +826 | 3.70×10¹⁴ |
| 300 | 3×10¹⁷ | −0.181 | +789 | +801 | +767 | +781 | +732 | 1.11×10¹⁵ |
| 300 | 10¹⁸ | −0.150 | +685 | +697 | +664 | +677 | +628 | 3.70×10¹⁵ |
| 300 | 3×10¹⁸ | −0.121 | +591 | +602 | +569 | +582 | +534 | 1.11×10¹⁶ |
| 300 | 10¹⁹ | −0.090 | +487 | +498 | +465 | +479 | +430 | 3.69×10¹⁶ |
| 300 | 3×10¹⁹ | −0.061 | +392 | +404 | +371 | +384 | +337 | 1.10×10¹⁷ |
| 300 | 10²⁰ | −0.028 | +289 | +301 | +268 | +282 | +237 | 3.56×10¹⁷ |
| 300 | 3×10²⁰ | +0.005 | +196 | +207 | +174 | +189 | +152 | 9.93×10¹⁷ |
| 300 | 10²¹ | +0.050 | +93 | +102 | +72 | +90 | +74 | 2.62×10¹⁸ |
| 600 | 10¹⁷ | −0.475 | +935 | +939 | +918 | +931 | +907 | 2.21×10¹⁴ |
| 600 | 3×10¹⁷ | −0.418 | +840 | +844 | +823 | +836 | +812 | 6.64×10¹⁴ |
| 600 | 10¹⁸ | −0.356 | +736 | +741 | +719 | +732 | +708 | 2.21×10¹⁵ |
| 600 | 3×10¹⁸ | −0.299 | +641 | +646 | +625 | +638 | +614 | 6.64×10¹⁵ |
| 600 | 10¹⁹ | −0.237 | +538 | +542 | +521 | +534 | +510 | 2.21×10¹⁶ |
| 600 | 3×10¹⁹ | −0.179 | +443 | +447 | +426 | +439 | +416 | 6.59×10¹⁶ |
| 600 | 10²⁰ | −0.116 | +339 | +343 | +322 | +336 | +312 | 2.16×10¹⁷ |
| 600 | 3×10²⁰ | −0.055 | +244 | +248 | +227 | +241 | +219 | 6.20×10¹⁷ |
| 600 | 10²¹ | +0.020 | +139 | +141 | +124 | +137 | +119 | 1.76×10¹⁸ |
| 900 | 10¹⁷ | −0.753 | +939 | +959 | +948 | +949 | +925 | 1.63×10¹⁴ |
| 900 | 3×10¹⁷ | −0.672 | +871 | +872 | +859 | +869 | +848 | 4.60×10¹⁴ |
| 900 | 10¹⁸ | −0.579 | +771 | +769 | +756 | +767 | +746 | 1.52×10¹⁵ |
| 900 | 3×10¹⁸ | −0.494 | +676 | +675 | +661 | +672 | +652 | 4.56×10¹⁵ |
| 900 | 10¹⁹ | −0.400 | +573 | +571 | +557 | +568 | +548 | 1.52×10¹⁶ |
| 900 | 3×10¹⁹ | −0.315 | +478 | +476 | +463 | +474 | +453 | 4.54×10¹⁶ |
| 900 | 10²⁰ | −0.220 | +374 | +372 | +359 | +370 | +350 | 1.50×10¹⁷ |
| 900 | 3×10²⁰ | −0.132 | +280 | +277 | +264 | +275 | +255 | 4.34×10¹⁷ |
| 900 | 10²¹ | −0.027 | +177 | +172 | +161 | +172 | +152 | 1.28×10¹⁸ |

With four different tenths of the k-points left out of the fit, the mean S at 300 K and 10¹⁹ holes per cm³ is +478.8, +478.3, +478.7 and +477.8.

With electrons, which are too heavy for band transport, so that these are formal values, BoltzTraP2's sums give the following, with S in μV/K:

| T (K) | Net doping per cm³ | Fermi level into the band (eV) | S xx | S yy | S zz | Mean S | Mean S in the second model | σ/τ (S/(m s)) |
| --- | --- | --- | --- | --- | --- | --- | --- | --- |
| 300 | 10¹⁷ | −0.240 | −918 | −848 | −853 | −900 | −954 | 1.77×10¹³ |
| 300 | 3×10¹⁷ | −0.212 | −823 | −754 | −758 | −806 | −859 | 5.30×10¹³ |
| 300 | 10¹⁸ | −0.181 | −720 | −650 | −654 | −702 | −756 | 1.77×10¹⁴ |
| 300 | 3×10¹⁸ | −0.152 | −625 | −555 | −560 | −607 | −661 | 5.30×10¹⁴ |
| 300 | 10¹⁹ | −0.121 | −521 | −451 | −456 | −504 | −557 | 1.76×10¹⁵ |
| 300 | 3×10¹⁹ | −0.092 | −426 | −356 | −360 | −409 | −463 | 5.26×10¹⁵ |
| 300 | 10²⁰ | −0.060 | −322 | −250 | −254 | −305 | −360 | 1.72×10¹⁶ |
| 300 | 3×10²⁰ | −0.029 | −227 | −150 | −151 | −210 | −268 | 4.84×10¹⁶ |
| 300 | 10²¹ | +0.017 | −131 | −35 | −13 | −116 | −169 | 1.34×10¹⁷ |
| 600 | 10¹⁷ | −0.502 | −948 | −951 | −871 | −943 | −985 | 1.36×10¹³ |
| 600 | 3×10¹⁷ | −0.445 | −853 | −856 | −777 | −848 | −890 | 4.07×10¹³ |
| 600 | 10¹⁸ | −0.383 | −750 | −752 | −673 | −745 | −786 | 1.36×10¹⁴ |
| 600 | 3×10¹⁸ | −0.326 | −655 | −658 | −578 | −650 | −692 | 4.07×10¹⁴ |
| 600 | 10¹⁹ | −0.264 | −551 | −554 | −474 | −546 | −588 | 1.35×10¹⁵ |
| 600 | 3×10¹⁹ | −0.206 | −456 | −460 | −379 | −451 | −493 | 4.05×10¹⁵ |
| 600 | 10²⁰ | −0.143 | −352 | −358 | −274 | −347 | −389 | 1.34×10¹⁶ |
| 600 | 3×10²⁰ | −0.081 | −255 | −271 | −174 | −251 | −292 | 3.93×10¹⁶ |
| 600 | 10²¹ | −0.001 | −142 | −204 | −50 | −143 | −181 | 1.21×10¹⁷ |
| 900 | 10¹⁷ | −0.767 | −466 | +539 | +1010 | −46 | −262 | 2.26×10¹³ |
| 900 | 3×10¹⁷ | −0.686 | −802 | −476 | +380 | −707 | −838 | 4.00×10¹³ |
| 900 | 10¹⁸ | −0.593 | −770 | −854 | −475 | −773 | −868 | 1.22×10¹⁴ |
| 900 | 3×10¹⁸ | −0.508 | −682 | −816 | −577 | −694 | −786 | 3.64×10¹⁴ |
| 900 | 10¹⁹ | −0.415 | −579 | −719 | −498 | −593 | −684 | 1.21×10¹⁵ |
| 900 | 3×10¹⁹ | −0.329 | −484 | −626 | −405 | −498 | −589 | 3.63×10¹⁵ |
| 900 | 10²⁰ | −0.234 | −380 | −525 | −301 | −395 | −486 | 1.20×10¹⁶ |
| 900 | 3×10²⁰ | −0.144 | −285 | −438 | −204 | −301 | −394 | 3.55×10¹⁶ |
| 900 | 10²¹ | −0.031 | −180 | −360 | −95 | −203 | −302 | 1.13×10¹⁷ |

With four different tenths of the k-points left out of the fit, the mean S at 300 K and 10¹⁹ electrons per cm³ is −503.8, −503.7, −503.9 and −503.9.

### Limits

The error bar on a Seebeck coefficient from the bands alone is its largest change when a tenth of the k-points is left out of the fit. That covers the sampling alone, and not the functional or the model. No Hubbard term is added. The moments were started opposed, as in the lowest of the calculated orders that fit this cell, and the cell ended with 0.0 μB. That state is kept at every temperature. Any open shell's filling is the one in which the run settled, and wasn't compared with others. No power factor is given. Moments that heat has disordered would scatter the carriers and change their bands, which this calculation leaves out. The holes are so heavy that they may hop, and the Seebeck coefficient of a band then doesn't apply. The electrons are so heavy that they may hop, and the Seebeck coefficient of a band then doesn't apply. The bands are taken as rigid, and as they are at 0 K. Whether the crystal can be doped so far, or survives these temperatures, isn't decided here.
